# Bound pairs of defects: TlAgAs3AuO9, polymorph S32

The nominal charges in TlAgAs3AuO9 are Tl +1, Ag +1, As +5, Au +1 and O -2.

Defects of opposite charge attract, and two antisites that undo each other can sit side by side. So the cheapest neutral exchanges or pairs of vacancies were put in one cell and relaxed, the first on its chosen site and the second on the nearest site of its kind. A vacancy near its own interstitial wasn't tried. Such a pair may heal, but where it doesn't it can be much cheaper than the two apart. Such a cell is neutral, but its dipole still meets its images. That is taken away as for two point charges, of the size that the two have when apart, in the static permittivity, and half of it joins the error bar, taken at their nominal charges if those are larger.

The supercell of 90 atoms, the settings of VASP's r²SCAN+rVV10, the formation energy and the crystal's chemical potentials are those of the native point defects. There the perfect cell's energy was −1416.6984 eV, and HSE06's band edges gave E_v = 3.884 eV and a gap of 2.41 eV.

## The Ag-on-Au antisite with the Au-on-Ag antisite

The two sites are 2.92 Å apart in the perfect crystal. VASP printed this energy after each step of the relaxation, in eV, and then these last iterations.

```
   1 F= -.14162072E+04 E0= -.14162072E+04  d E =-.546880E-21
   1 F= -.14159537E+04 E0= -.14159537E+04  d E =-.141595E+04
   2 F= -.14164735E+04 E0= -.14164735E+04  d E =-.141647E+04
   3 F= -.14164176E+04 E0= -.14164176E+04  d E =-.141642E+04
   4 F= -.14165391E+04 E0= -.14165391E+04  d E =-.141654E+04
   5 F= -.14165213E+04 E0= -.14165213E+04  d E =-.141652E+04
   6 F= -.14165495E+04 E0= -.14165495E+04  d E =-.141655E+04
   7 F= -.14165440E+04 E0= -.14165440E+04  d E =-.141654E+04
   8 F= -.14165515E+04 E0= -.14165515E+04  d E =-.141655E+04
   9 F= -.14165502E+04 E0= -.14165502E+04  d E =-.141655E+04
  10 F= -.14165519E+04 E0= -.14165519E+04  d E =-.141655E+04
   1 F= -.14165509E+04 E0= -.14165509E+04  d E =-.228022E-22
   1 F= -.14165519E+04 E0= -.14165519E+04  d E =-.206325E-22

       N       E                     dE             d eps       ncg     rms          rms(c)
DAV:   1    -0.141656759679E+04   -0.14166E+04   -0.12487E+00   656   0.240E+00    0.759E-01
DAV:   2    -0.141655717562E+04    0.10421E-01   -0.75815E-02   652   0.661E-01    0.492E-01
DAV:   3    -0.141655228489E+04    0.48907E-02   -0.14443E-02   800   0.366E-01    0.257E-01
DAV:   4    -0.141655194060E+04    0.34429E-03   -0.91727E-03   704   0.245E-01    0.126E-01
DAV:   5    -0.141655184531E+04    0.95289E-04   -0.18199E-03   648   0.111E-01    0.690E-02
DAV:   6    -0.141655185782E+04   -0.12511E-04   -0.49189E-04   368   0.586E-02
   1 F= -.14165519E+04 E0= -.14165519E+04  d E =-.206325E-22

  free  energy   TOTEN  =     -1416.55185782 eV
  energy  without entropy=    -1416.55185782  energy(sigma->0) =    -1416.55185782
```

With the other k-point the same atoms gave this.

```
   1 F= -.14166379E+04 E0= -.14166379E+04  d E =-.967155E-26
```

Among the native defects, the two relaxed states gave these values.

| State | E_defect − E_perfect (eV) | Far atoms' constant (V) | E_corr (eV) | E_f against the pure elements, at E_F = 0 (eV) |
|---|---|---|---|---|
| Ag-on-Au antisite at 0 | 28.975 | 0.000 | 0.000 | −0.37 |
| Au-on-Ag antisite at 0 | −28.768 | 0.000 | 0.000 | 0.58 |

The pair's cell lies −1416.5519 − (−1416.6984) = 0.147 eV from the perfect one, and its largest force ended at 0.022 eV/Å. The relaxation and the second sampling of k took 15 min of wall time on 16 CPU cores. Far apart the two are cheapest at charges 0 and 0, where they cost (28.975) + (0.000) + (−28.768) + (0.000) = 0.208 eV, counting each one's difference and its correction. Their binding energy is 0.208 − (0.147) = 0.06 ± 0.01 eV, where a positive value means that they attract. The error bar covers the k-points, the corrections and the three relaxations, and leaves out strain between images and the functional. An exchange adds and removes nothing, so the pair costs 0.15 eV under any conditions.

## The Ag-on-Tl antisite with the Tl-on-Ag antisite

The two sites are 2.98 Å apart in the perfect crystal. VASP printed this energy after each step of the relaxation, in eV, and then these last iterations.

```
   1 F= -.14144530E+04 E0= -.14144530E+04  d E =-.827831E-36
   1 F= -.14154846E+04 E0= -.14154846E+04  d E =-.141548E+04
   2 F= -.14155580E+04 E0= -.14155580E+04  d E =-.141556E+04
   3 F= -.14159058E+04 E0= -.14159058E+04  d E =-.141591E+04
   4 F= -.14159458E+04 E0= -.14159458E+04  d E =-.141595E+04
   5 F= -.14161401E+04 E0= -.14161401E+04  d E =-.141614E+04
   6 F= -.14161350E+04 E0= -.14161350E+04  d E =-.141614E+04
   7 F= -.14162151E+04 E0= -.14162151E+04  d E =-.141622E+04
   8 F= -.14161654E+04 E0= -.14161654E+04  d E =-.141617E+04
   9 F= -.14162802E+04 E0= -.14162802E+04  d E =-.141628E+04
  10 F= -.14163071E+04 E0= -.14163071E+04  d E =-.141631E+04
  11 F= -.14163102E+04 E0= -.14163102E+04  d E =-.141631E+04
  12 F= -.14163146E+04 E0= -.14163146E+04  d E =-.141631E+04
  13 F= -.14163157E+04 E0= -.14163157E+04  d E =-.141632E+04
  14 F= -.14163174E+04 E0= -.14163174E+04  d E =-.141632E+04
  15 F= -.14163173E+04 E0= -.14163173E+04  d E =-.141632E+04
  16 F= -.14163181E+04 E0= -.14163181E+04  d E =-.141632E+04
  17 F= -.14163179E+04 E0= -.14163179E+04  d E =-.141632E+04
   1 F= -.14163181E+04 E0= -.14163181E+04  d E =-.482594E-17

       N       E                     dE             d eps       ncg     rms          rms(c)
...
DAV:   2    -0.141633034838E+04    0.24926E-01   -0.15221E-01   660   0.941E-01    0.717E-01
DAV:   3    -0.141631856462E+04    0.11784E-01   -0.33766E-02   736   0.591E-01    0.356E-01
DAV:   4    -0.141631844334E+04    0.12129E-03   -0.25154E-02   736   0.411E-01    0.208E-01
DAV:   5    -0.141631816338E+04    0.27996E-03   -0.45812E-03   808   0.176E-01    0.126E-01
DAV:   6    -0.141631812526E+04    0.38120E-04   -0.18413E-03   648   0.104E-01    0.528E-02
DAV:   7    -0.141631809240E+04    0.32858E-04   -0.12919E-04   344   0.332E-02
   1 F= -.14163181E+04 E0= -.14163181E+04  d E =-.482594E-17

  free  energy   TOTEN  =     -1416.31809240 eV
  energy  without entropy=    -1416.31809240  energy(sigma->0) =    -1416.31809240
```

With the other k-point the same atoms gave this.

```
   1 F= -.14164017E+04 E0= -.14164017E+04  d E =-.732752E-26
```

Among the native defects, the two relaxed states gave these values.

| State | E_defect − E_perfect (eV) | Far atoms' constant (V) | E_corr (eV) | E_f against the pure elements, at E_F = 0 (eV) |
|---|---|---|---|---|
| Ag-on-Tl antisite at 0 | 33.224 | 0.000 | 0.000 | 1.44 |
| Tl-on-Ag antisite at 0 | −32.276 | 0.000 | 0.000 | −0.50 |

The pair's cell lies −1416.3181 − (−1416.6984) = 0.380 eV from the perfect one, and its largest force ended at 0.024 eV/Å. The relaxation and the second sampling of k took 67 min of wall time on 16 CPU cores. Far apart the two are cheapest at charges 0 and 0, where they cost (33.224) + (0.000) + (−32.276) + (0.000) = 0.948 eV, counting each one's difference and its correction. Their binding energy is 0.948 − (0.380) = 0.57 ± 0.02 eV, where a positive value means that they attract. The error bar covers the k-points, the corrections and the three relaxations, and leaves out strain between images and the functional. An exchange adds and removes nothing, so the pair costs 0.38 eV under any conditions.

## The Au-on-Tl antisite with the Tl-on-Au antisite

VASP printed this energy after each step of the relaxation, in eV.

```
   1 F= -.14124631E+04 E0= -.14124631E+04  d E =-.155881E-16
   1 F= -.14139538E+04 E0= -.14139538E+04  d E =-.141395E+04
   2 F= -.14133551E+04 E0= -.14133551E+04  d E =-.141336E+04
   3 F= -.14142187E+04 E0= -.14142187E+04  d E =-.141422E+04
   4 F= -.14144335E+04 E0= -.14144335E+04  d E =-.141443E+04
   5 F= -.14145057E+04 E0= -.14145057E+04  d E =-.141451E+04
   6 F= -.14145431E+04 E0= -.14145431E+04  d E =-.141454E+04
   7 F= -.14146381E+04 E0= -.14146381E+04  d E =-.141464E+04
   8 F= -.14146740E+04 E0= -.14146740E+04  d E =-.141467E+04
   9 F= -.14147422E+04 E0= -.14147422E+04  d E =-.141474E+04
  10 F= -.14147723E+04 E0= -.14147723E+04  d E =-.141477E+04
  11 F= -.14149022E+04 E0= -.14149022E+04  d E =-.141490E+04
  12 F= -.14150525E+04 E0= -.14150525E+04  d E =-.141505E+04
  13 F= -.14151457E+04 E0= -.14151457E+04  d E =-.141515E+04
  14 F= -.14152695E+04 E0= -.14152695E+04  d E =-.141527E+04
  15 F= -.14154111E+04 E0= -.14154111E+04  d E =-.141541E+04
  16 F= -.14155358E+04 E0= -.14155358E+04  d E =-.141554E+04
  17 F= -.14156359E+04 E0= -.14156359E+04  d E =-.141564E+04
  18 F= -.14156848E+04 E0= -.14156848E+04  d E =-.141568E+04
  19 F= -.14157504E+04 E0= -.14157504E+04  d E =-.141575E+04
  20 F= -.14157353E+04 E0= -.14157353E+04  d E =-.141574E+04
  21 F= -.14157613E+04 E0= -.14157613E+04  d E =-.141576E+04
  22 F= -.14157659E+04 E0= -.14157659E+04  d E =-.141577E+04
  23 F= -.14157984E+04 E0= -.14157984E+04  d E =-.141580E+04
  24 F= -.14157946E+04 E0= -.14157946E+04  d E =-.141579E+04
  25 F= -.14158124E+04 E0= -.14158124E+04  d E =-.141581E+04
  26 F= -.14158080E+04 E0= -.14158080E+04  d E =-.141581E+04
  27 F= -.14158149E+04 E0= -.14158149E+04  d E =-.141581E+04
  28 F= -.14158133E+04 E0= -.14158133E+04  d E =-.141581E+04
  29 F= -.14158158E+04 E0= -.14158158E+04  d E =-.141582E+04
   1 F= -.14158152E+04 E0= -.14158152E+04  d E =-.363181E-28
```

The relaxation and the second sampling of k took 34 min of wall time on 16 CPU cores.

In the relaxation one of the two exchanged atoms went most of the way back to its own site, so this pair isn't stable on these sites, and has no binding energy.

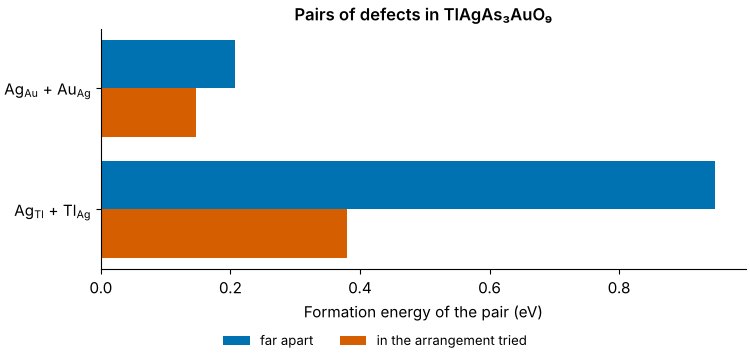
Each neutral pair's formation energy with its two defects far apart, and with the second on the nearest site of its kind to the first one's chosen site, which needn't be the closest pair in the crystal. The difference is their binding energy. A subscript is the site.

One arrangement of each pair was tried: the first defect on its chosen site, and the second on the nearest to that, which needn't be its own best. Another may bind more strongly.
